# The vibrations of LiErAlPbBr9

The nominal charges in LiErAlPbBr9 are Li +1, Er +3, Al +3, Pb +2 and Br -1. These are the harmonic vibrations of its low states, in a learned interatomic potential.

## S1, at 0.0 meV/atom

Harmonic phonons, in a supercell of 52 atoms: the mean frequency is 3.81 THz and the highest 13.43 THz.
This small supercell only interpolates most wave vectors, so imaginary modes in it are weak evidence of instability. They came out at q = (0, 0.5, 0.5), 0.53i THz; q = (0, 0.5, 0), 0.44i THz.
On the mesh, 0.4% of the modes came out below 0.3i THz. Imaginary modes count as real in what follows.
The zero-point energy is 23.6 meV/atom. The vibrational free energy is -59.5 meV/atom at 300 K and -439.2 at 900 K, with entropies of 5.45 and 8.68 k per atom.

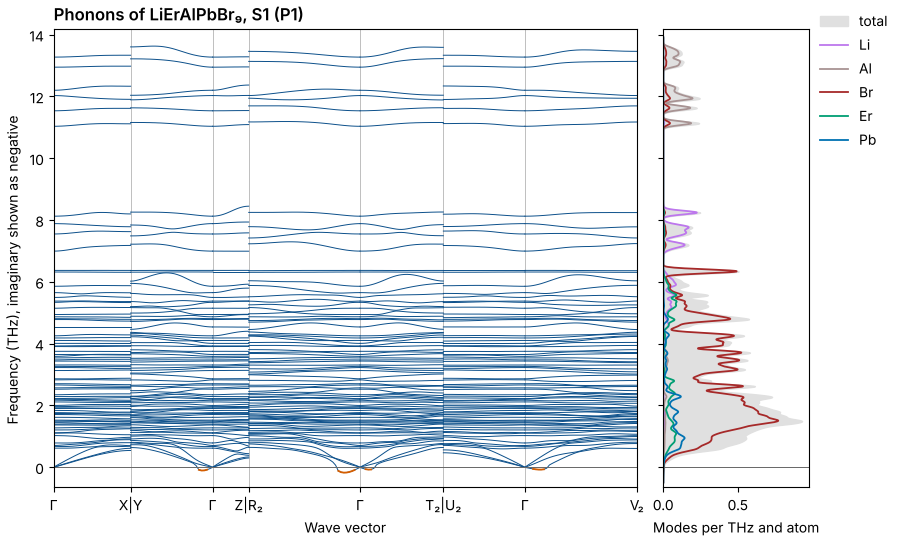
The phonon dispersion of S1, the lowest state, and its density of states by element, from finite displacements in a supercell of 832 atoms in the learned potential, with no splitting of longitudinal and transverse optical modes at Γ. A branch dips to 0.18i THz, but only where it is interpolated: at the wave vectors that the supercell holds, none is imaginary. The search's smaller supercell had given 0.53i THz at q = (0, 0.5, 0.5), which this one doesn't bear out. The top tenth of the frequency range, which ends near 13.6 THz, is 83% Al and 16% Br by kinetic energy, and the lowest 15% of the modes are 64% Br and 21% Pb.

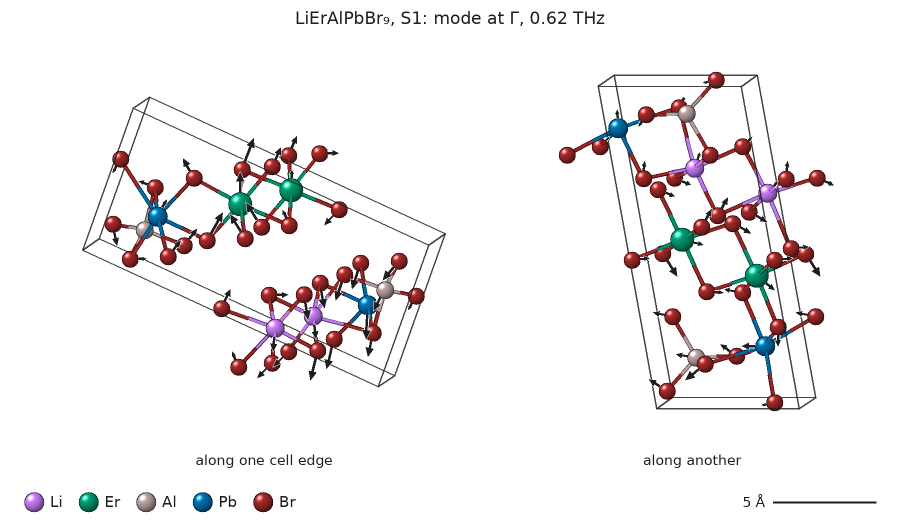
The lowest optical mode at Γ, in S1: 0.62 THz (21 cm⁻¹). By kinetic energy it is 62% Br, 21% Pb and 15% Er. The arrows give the atoms' displacements, much enlarged and seen along two edges of the cell. Those under 15% of the largest are left out.

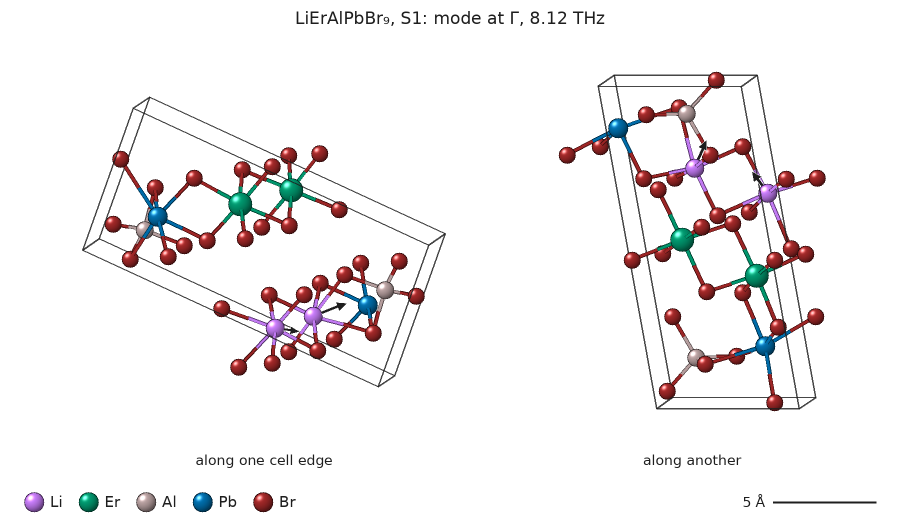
The mode at Γ in which Li carries most of the motion, in S1: 8.12 THz (271 cm⁻¹). By kinetic energy it is 93% Li. The arrows give the atoms' displacements, much enlarged and seen along two edges of the cell. Those under 15% of the largest are left out.

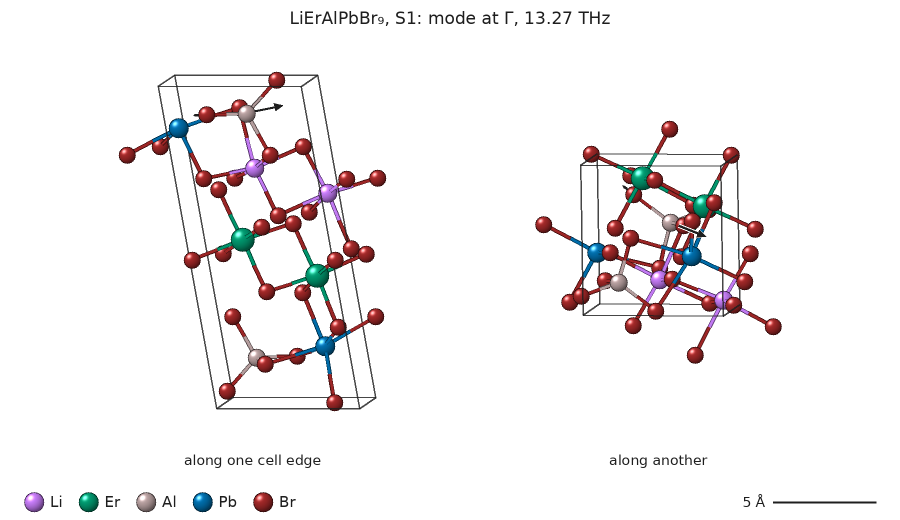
The highest mode at Γ, in S1: 13.27 THz (443 cm⁻¹). By kinetic energy it is 84% Al and 16% Br. The arrows give the atoms' displacements, much enlarged and seen along two edges of the cell. Those under 15% of the largest are left out.

## S2, at +2.8 meV/atom

Harmonic phonons, in a supercell of 52 atoms: the mean frequency is 3.80 THz and the highest 13.53 THz.
This small supercell only interpolates most wave vectors, so imaginary modes in it are weak evidence of instability. They came out at q = (0, 0.5, 0.5), 0.49i THz; q = (0, 0.5, 0), 0.43i THz; q = (0, 0, 0.5), 0.37i THz.
On the mesh, 0.1% of the modes came out below 0.3i THz. Imaginary modes count as real in what follows.
The zero-point energy is 23.6 meV/atom. The vibrational free energy is -60.0 meV/atom at 300 K and -440.6 at 900 K, with entropies of 5.47 and 8.70 k per atom.

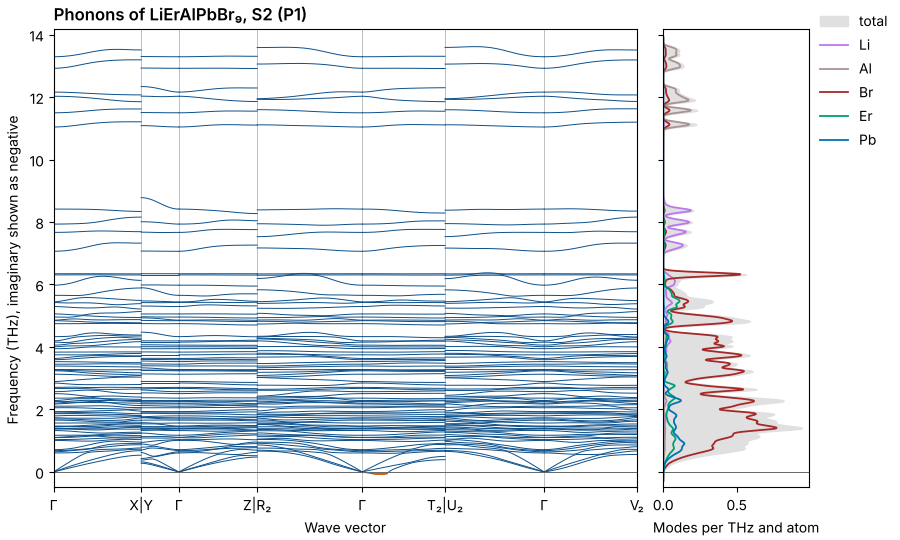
The phonon dispersion of S2, at +2.8 meV/atom, and its density of states by element, from finite displacements in a supercell of 832 atoms in the learned potential, with no splitting of longitudinal and transverse optical modes at Γ. No branch is imaginary by more than 0.1i THz. The search's smaller supercell had given 0.49i THz at q = (0, 0.5, 0.5), which this one doesn't bear out. The top tenth of the frequency range, which ends near 13.6 THz, is 84% Al and 16% Br by kinetic energy, and the lowest 15% of the modes are 65% Br and 21% Pb.

## S3, at +4.0 meV/atom

Harmonic phonons, in a supercell of 52 atoms: the mean frequency is 3.84 THz and the highest 13.02 THz.
This small supercell only interpolates most wave vectors, so imaginary modes in it are weak evidence of instability. They came out at q = (0, 0.5, 0.5), 0.66i THz; q = (0.5, 0, 0), 0.56i THz; q = (0.5, 0, 0.5), 0.42i THz; q = (0, 0.5, 0), 0.40i THz.
On the mesh, 0.9% of the modes came out below 0.3i THz. Imaginary modes count as real in what follows.
The zero-point energy is 23.9 meV/atom. The vibrational free energy is -60.7 meV/atom at 300 K and -443.2 at 900 K, with entropies of 5.50 and 8.73 k per atom.

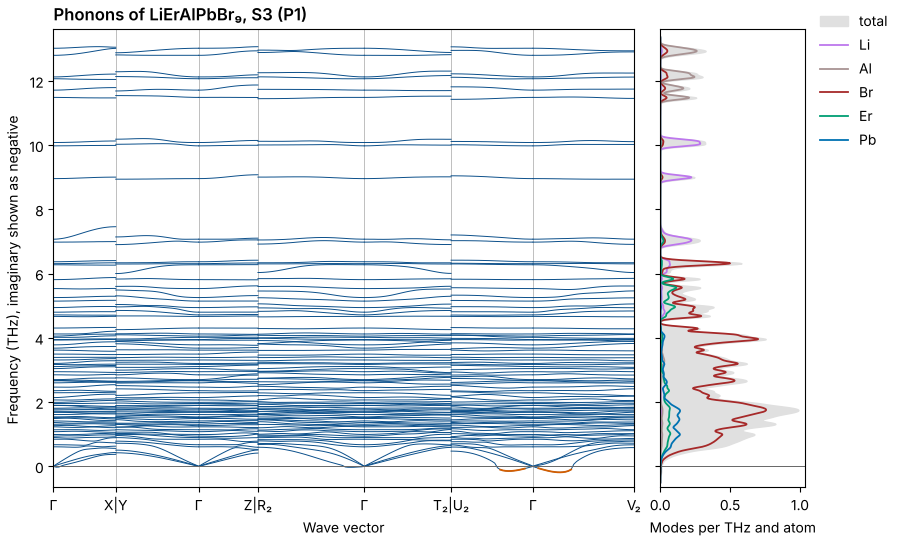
The phonon dispersion of S3, at +4.0 meV/atom, and its density of states by element, from finite displacements in a supercell of 416 atoms in the learned potential, with no splitting of longitudinal and transverse optical modes at Γ. A branch dips to 0.19i THz, but only where it is interpolated: at the wave vectors that the supercell holds, none is imaginary. The search's smaller supercell had given 0.66i THz at q = (0, 0.5, 0.5), which this one doesn't bear out. The top tenth of the frequency range, which ends near 13.1 THz, is 81% Al and 17% Br by kinetic energy, and the lowest 15% of the modes are 68% Br and 18% Pb.
